# The vibrations of YScAl16Hg2O28

The nominal charges in YScAl16Hg2O28 are Y +3, Sc +3, Al +3, Hg +1 and O -2. These are the harmonic vibrations of its low states, in a learned interatomic potential.

## S1, at 0.0 meV/atom

Harmonic phonons, in a supercell of 96 atoms: the mean frequency is 13.94 THz and the highest 27.83 THz.
This small supercell only interpolates most wave vectors, so imaginary modes in it are weak evidence of instability. They came out at q = (0.5, 0, 0), 1.59i THz (its cell is too large to follow).
The zero-point energy is 86.5 meV/atom. The vibrational free energy is 67.5 meV/atom at 300 K and -101.7 at 900 K, with entropies of 1.72 and 4.48 k per atom.

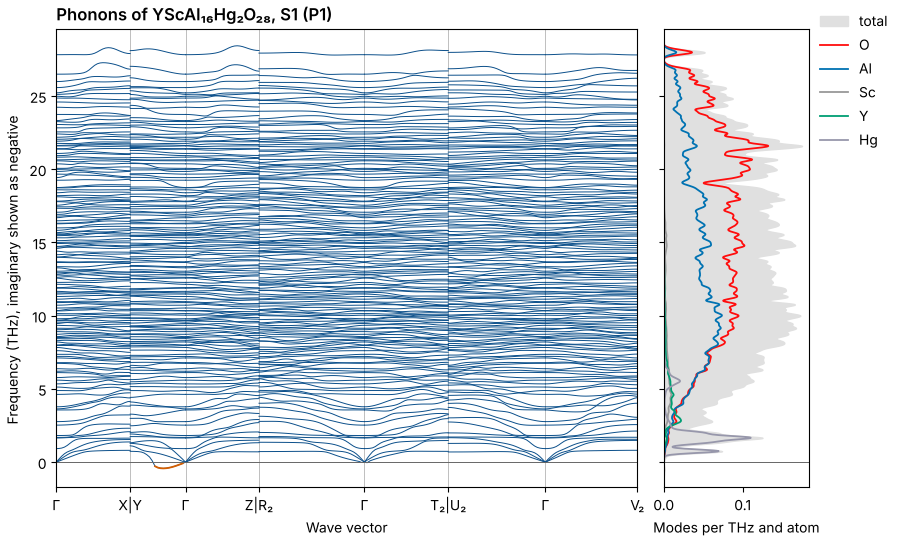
The phonon dispersion of S1, the lowest state, and its density of states by element, from finite displacements in a supercell of 1536 atoms in the learned potential, with no splitting of longitudinal and transverse optical modes at Γ. A branch dips to 0.43i THz, but only where it is interpolated: at the wave vectors that the supercell holds, none is imaginary. The search's smaller supercell had given 1.59i THz at q = (0.5, 0, 0), which this one doesn't bear out. The top tenth of the frequency range, which ends near 28.3 THz, is 70% O and 29% Al by kinetic energy, and the lowest 15% of the modes are 28% O, 27% Al and 27% Hg.

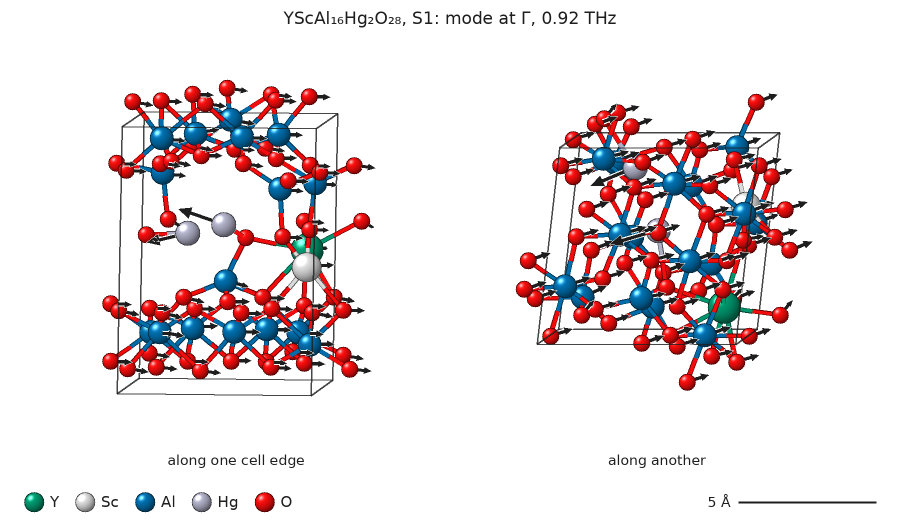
The lowest optical mode at Γ, in S1: 0.92 THz (31 cm⁻¹). By kinetic energy it is 72% Hg, 13% Al and 13% O. The arrows give the atoms' displacements, much enlarged and seen along two edges of the cell. Those under 15% of the largest are left out.

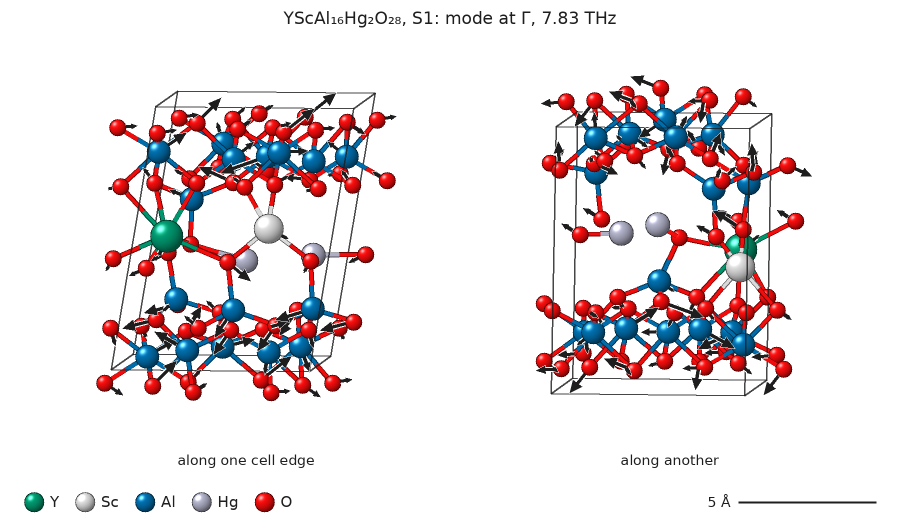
The mode at Γ in which Al carries most of the motion, in S1: 7.83 THz (261 cm⁻¹). By kinetic energy it is 55% Al and 42% O. The arrows give the atoms' displacements, much enlarged and seen along two edges of the cell. Those under 15% of the largest are left out.

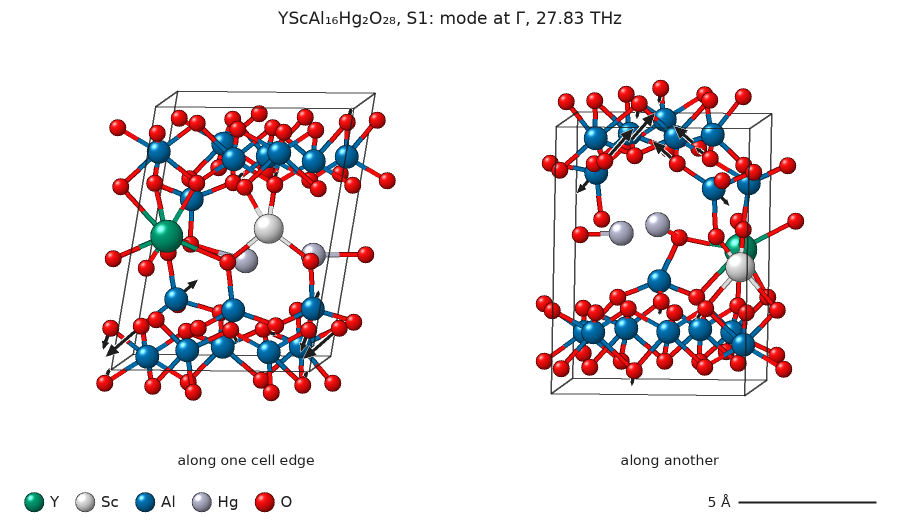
The highest mode at Γ, in S1: 27.83 THz (928 cm⁻¹). By kinetic energy it is 71% O and 29% Al. The arrows give the atoms' displacements, much enlarged and seen along two edges of the cell. Those under 15% of the largest are left out.

## S2, at +1.9 meV/atom

Harmonic phonons, in a supercell of 96 atoms: the mean frequency is 13.91 THz and the highest 28.04 THz.
This small supercell only interpolates most wave vectors, so imaginary modes in it are weak evidence of instability. They came out at q = (0.5, 0, 0), 1.14i THz (its cell is too large to follow).
The zero-point energy is 86.3 meV/atom. The vibrational free energy is 67.7 meV/atom at 300 K and -100.6 at 900 K, with entropies of 1.70 and 4.46 k per atom.

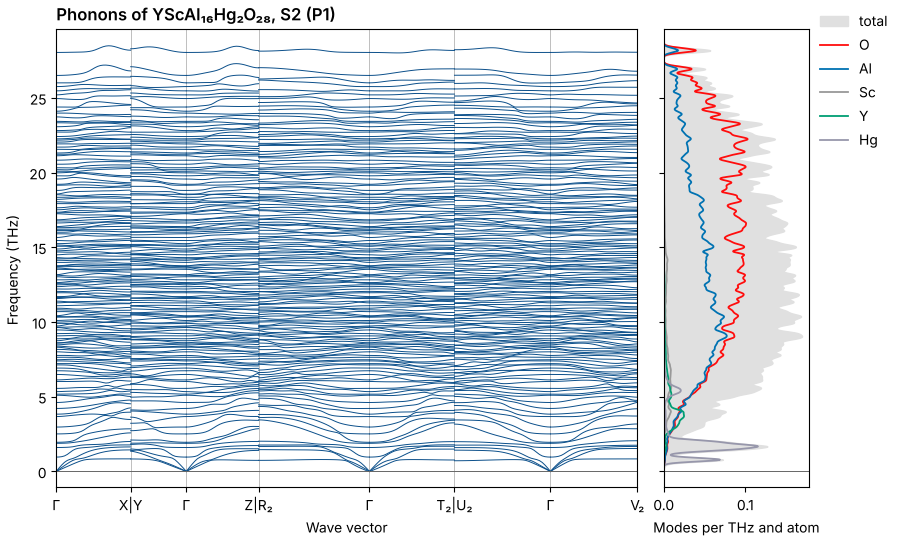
The phonon dispersion of S2, at +1.9 meV/atom, and its density of states by element, from finite displacements in a supercell of 1536 atoms in the learned potential, with no splitting of longitudinal and transverse optical modes at Γ. No branch is imaginary. The search's smaller supercell had given 1.14i THz at q = (0.5, 0, 0), which this one doesn't bear out. The top tenth of the frequency range, which ends near 28.5 THz, is 69% O and 30% Al by kinetic energy, and the lowest 15% of the modes are 28% O, 27% Al and 27% Hg.

## S4, at +4.0 meV/atom

Harmonic phonons, in a supercell of 96 atoms: the mean frequency is 13.96 THz and the highest 26.95 THz.
At the few wave vectors tested for instability, no mode lies below 0.3i THz.
The zero-point energy is 86.6 meV/atom. The vibrational free energy is 68.1 meV/atom at 300 K and -99.8 at 900 K, with entropies of 1.69 and 4.45 k per atom.

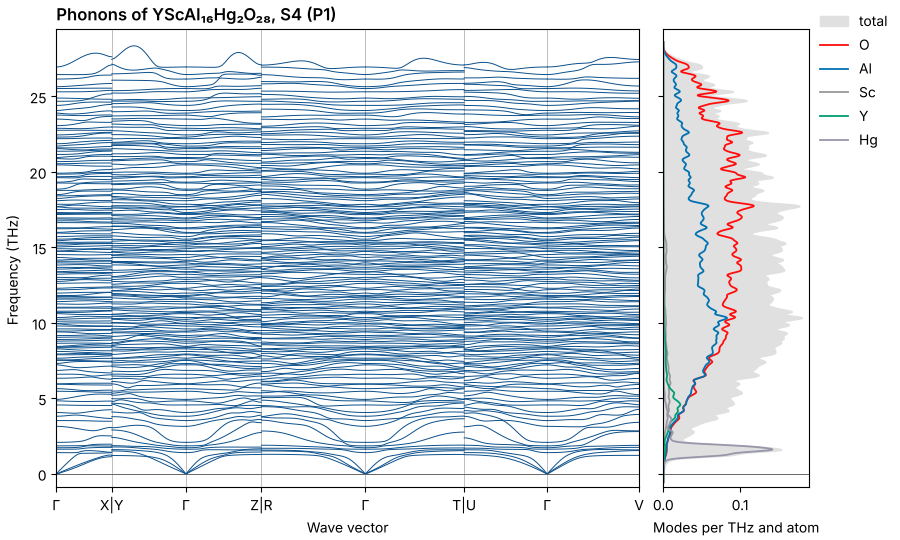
The phonon dispersion of S4, at +4.0 meV/atom, and its density of states by element, from finite displacements in a supercell of 1536 atoms in the learned potential, with no splitting of longitudinal and transverse optical modes at Γ. No branch is imaginary. The top tenth of the frequency range, which ends near 28.1 THz, is 71% O and 29% Al by kinetic energy, and the lowest 15% of the modes are 28% O, 27% Hg and 27% Al.
